# Infrared spectrum and reflectivity: Nb5Ag3Cl28, polymorph S2

The nominal charges in Nb5Ag3Cl28 are Nb +5, Ag +1 and Cl -1.

## The lines

A vibration absorbs infrared light if it moves charge. Its dipole p is the sum over the atoms of the Born charge times the mass-weighted eigenvector over the root of the mass. The modes are from r²SCAN+rVV10 and the Born charges from r²SCAN, both in our DFT code. A line's strength, averaged over directions, is 974.88 |p|² in km/mol of cells, with p in e/√amu. For the strongest, at 318 cm⁻¹ (A), that is 974.88 × 1.33368 = 1300.2 km/mol, and the cell holds one formula unit.

| cm⁻¹ | µm | Symmetry | Strength (km/mol per formula unit) | Share of all (%) | Share along x, y, z (%) | Kinetic energy and motion |
| --- | --- | --- | --- | --- | --- | --- |
| 24.6 | 406.7 | A | 9.15 | 0.1 | 5 4 91 | Ag 47%, Cl 37%, Nb 17% |
| 25.2 | 396.1 | A | 4.49 | 0.0 | 0 5 95 | Cl 40%, Ag 38%, Nb 22% |
| 28.9 | 345.8 | A | 0.250 | 0.0 | 35 0 65 | Cl 50%, Ag 27%, Nb 23% |
| 31.7 | 315.4 | A | 0.929 | 0.0 | 10 78 12 | Ag 47%, Cl 37%, Nb 16% |
| 32.8 | 304.6 | A | 4.55 | 0.0 | 0 45 55 | Cl 44%, Ag 34%, Nb 23% |
| 36.1 | 276.9 | A | 1.32 | 0.0 | 6 16 78 | Cl 49%, Ag 28%, Nb 23% |
| 36.5 | 274.2 | A | 0.245 | 0.0 | 0 4 96 | Cl 43%, Ag 35%, Nb 22% |
| 39.5 | 253.1 | A | 14.0 | 0.1 | 4 16 80 | Cl 57%, Nb 22%, Ag 22% |
| 40.6 | 246.3 | A | 2.89 | 0.0 | 1 21 78 | Cl 49%, Ag 43% |
| 43.7 | 228.6 | A | 5.14 | 0.1 | 0 46 53 | Cl 51%, Ag 39% |
| 47.4 | 210.9 | A | 6.56 | 0.1 | 11 9 79 | Cl 58%, Ag 26%, Nb 15% |
| 49.9 | 200.3 | A | 1.54 | 0.0 | 60 0 40 | Cl 67%, Ag 19% |
| 52.2 | 191.7 | A | 2.06 | 0.0 | 10 3 87 | Cl 56%, Ag 23%, Nb 21% |
| 53.7 | 186.1 | A | 6.47 | 0.1 | 19 8 73 | Cl 85% |
| 54.7 | 182.8 | A | 9.26 | 0.1 | 10 68 23 | Cl 72%, Nb 15% |
| 55.3 | 180.8 | A | 3.42 | 0.0 | 62 2 36 | Cl 80% |
| 59.1 | 169.3 | A | 1.14 | 0.0 | 88 2 10 | Cl 69%, Ag 23% |
| 59.8 | 167.3 | A | 1.26 | 0.0 | 5 72 23 | Cl 63%, Nb 27% |
| 62.4 | 160.4 | A | 0.949 | 0.0 | 1 34 65 | Cl 85% |
| 63.9 | 156.4 | A | 0.618 | 0.0 | 1 76 23 | Cl 91% |
| 69.2 | 144.5 | A | 0.375 | 0.0 | 26 67 7 | Cl 82% |
| 70.2 | 142.5 | A | 14.9 | 0.2 | 3 40 57 | Cl 76%, Ag 18% |
| 70.9 | 141.1 | A | 7.72 | 0.1 | 1 59 40 | Cl 80% |
| 73.2 | 136.6 | A | 10.6 | 0.1 | 0 69 30 | Cl 67%, Ag 21% |
| 76.3 | 131.1 | A | 6.84 | 0.1 | 18 48 33 | Cl 82% |
| 77.4 | 129.3 | A | 1.35 | 0.0 | 70 30 0 | Cl 89% |
| 80.0 | 124.9 | A | 0.316 | 0.0 | 96 4 0 | Cl 79% |
| 80.7 | 124.0 | A | 7.47 | 0.1 | 4 36 61 | Cl 68%, Ag 24% |
| 83.2 | 120.3 | A | 19.6 | 0.2 | 6 82 13 | Cl 77%, Ag 16% |
| 85.3 | 117.2 | A | 8.05 | 0.1 | 18 4 79 | Cl 70%, Ag 22% |
| 89.4 | 111.9 | A | 6.93 | 0.1 | 1 13 87 | Cl 76%, Ag 16% |
| 90.6 | 110.4 | A | 5.35 | 0.1 | 81 7 11 | Cl 76% |
| 93.5 | 106.9 | A | 1.89 | 0.0 | 8 92 0 | Cl 76% |
| 98.7 | 101.3 | A | 4.32 | 0.0 | 1 43 56 | Cl 81% |
| 102.0 | 98.1 | A | 2.98 | 0.0 | 19 80 1 | Cl 79%, Nb 21% |
| 103.8 | 96.4 | A | 1.51 | 0.0 | 0 42 58 | Cl 79%, Nb 17% |
| 106.7 | 93.8 | A | 10.1 | 0.1 | 29 41 30 | Cl 93% |
| 110.4 | 90.5 | A | 43.7 | 0.5 | 16 47 37 | Cl 91% |
| 113.3 | 88.3 | A | 18.7 | 0.2 | 19 60 21 | Cl 88% |
| 115.3 | 86.7 | A | 3.76 | 0.0 | 19 42 39 | Cl 82% |
| 118.6 | 84.3 | A | 18.5 | 0.2 | 53 33 14 | Cl 89% |
| 122.0 | 82.0 | A | 11.2 | 0.1 | 64 33 4 | Cl 90% |
| 124.1 | 80.6 | A | 17.7 | 0.2 | 98 0 2 | Cl 80%, Nb 17% |
| 125.0 | 80.0 | A | 10.5 | 0.1 | 89 0 11 | Cl 79%, Nb 18% |
| 130.4 | 76.7 | A | 30.5 | 0.3 | 89 10 1 | Cl 84% |
| 131.9 | 75.8 | A | 29.8 | 0.3 | 76 16 7 | Cl 90% |
| 133.8 | 74.8 | A | 24.2 | 0.3 | 69 27 5 | Cl 89% |
| 136.7 | 73.1 | A | 8.05 | 0.1 | 76 24 0 | Cl 82% |
| 143.4 | 69.7 | A | 43.0 | 0.4 | 15 0 85 | Cl 84%, Nb 16% |
| 149.2 | 67.0 | A | 182 | 1.9 | 0 65 35 | Cl 73%, Nb 26% |
| 153.1 | 65.3 | A | 29.4 | 0.3 | 30 18 52 | Cl 74%, Nb 25% |
| 155.1 | 64.5 | A | 137 | 1.4 | 1 88 11 | Cl 75%, Nb 24% |
| 158.7 | 63.0 | A | 63.5 | 0.7 | 45 14 41 | Cl 80%, Nb 19% |
| 159.4 | 62.7 | A | 70.4 | 0.7 | 21 1 78 | Cl 78%, Nb 21% |
| 160.9 | 62.1 | A | 33.4 | 0.3 | 7 12 81 | Cl 80%, Nb 20% |
| 162.6 | 61.5 | A | 26.1 | 0.3 | 9 22 69 | Cl 84%, Nb 15% |
| 164.5 | 60.8 | A | 16.7 | 0.2 | 40 50 10 | Cl 77%, Nb 22% |
| 166.1 | 60.2 | A | 10.6 | 0.1 | 2 0 98 | Cl 93% |
| 167.6 | 59.7 | A | 2.52 | 0.0 | 29 44 28 | Cl 91% |
| 168.5 | 59.3 | A | 4.04 | 0.0 | 1 98 1 | Cl 74%, Nb 25% |
| 170.2 | 58.8 | A | 12.8 | 0.1 | 49 51 0 | Cl 85%, Nb 15% |
| 172.7 | 57.9 | A | 29.0 | 0.3 | 89 9 2 | Cl 84%, Nb 15% |
| 176.2 | 56.7 | A | 112 | 1.2 | 96 4 1 | Cl 77%, Nb 17% |
| 179.1 | 55.8 | A | 43.6 | 0.5 | 1 32 68 | Cl 97% |
| 184.0 | 54.3 | A | 46.4 | 0.5 | 64 27 9 | Cl 83% |
| 189.6 | 52.8 | A | 60.3 | 0.6 | 69 14 18 | Cl 93% |
| 191.5 | 52.2 | A | 87.3 | 0.9 | 71 16 13 | Cl 86% |
| 193.4 | 51.7 | A | 62.8 | 0.7 | 14 37 49 | Cl 89% |
| 194.0 | 51.5 | A | 5.05 | 0.1 | 0 89 11 | Cl 93% |
| 196.9 | 50.8 | A | 14.2 | 0.1 | 82 2 16 | Cl 96% |
| 199.6 | 50.1 | A | 102 | 1.1 | 38 61 1 | Cl 87% |
| 206.4 | 48.5 | A | 42.5 | 0.4 | 2 68 30 | Cl 88% |
| 210.7 | 47.5 | A | 10.4 | 0.1 | 99 1 0 | Cl 90% |
| 213.0 | 47.0 | A | 90.4 | 0.9 | 46 15 39 | Cl 88%; stretches Nb–Cl |
| 214.8 | 46.5 | A | 26.6 | 0.3 | 78 0 22 | Cl 94% |
| 220.7 | 45.3 | A | 80.8 | 0.8 | 2 70 28 | Cl 85% |
| 227.3 | 44.0 | A | 34.0 | 0.4 | 19 70 11 | Cl 97%; stretches Nb–Cl |
| 239.6 | 41.7 | A | 317 | 3.3 | 3 43 55 | Cl 94%; stretches Nb–Cl |
| 243.2 | 41.1 | A | 202 | 2.1 | 99 0 1 | Cl 97%; stretches Nb–Cl |
| 247.1 | 40.5 | A | 84.7 | 0.9 | 92 8 0 | Cl 97%; stretches Nb–Cl |
| 255.9 | 39.1 | A | 158 | 1.6 | 96 1 2 | Cl 96%; stretches Nb–Cl |
| 261.4 | 38.3 | A | 122 | 1.3 | 4 34 63 | Cl 95%; stretches Nb–Cl |
| 265.5 | 37.7 | A | 112 | 1.2 | 0 18 82 | Cl 96%; stretches Nb–Cl |
| 270.6 | 37.0 | A | 39.7 | 0.4 | 78 20 2 | Cl 97%; stretches Nb–Cl |
| 284.6 | 35.1 | A | 190 | 2.0 | 9 16 75 | Cl 97%; stretches Nb–Cl |
| 318.2 | 31.4 | A | 1300 | 13.6 | 14 81 5 | Cl 73%, Nb 27%; stretches Nb–Cl |
| 326.7 | 30.6 | A | 273 | 2.9 | 19 31 49 | Cl 76%, Nb 24%; stretches Nb–Cl |
| 333.0 | 30.0 | A | 238 | 2.5 | 30 50 20 | Cl 80%, Nb 20%; stretches Nb–Cl |
| 340.0 | 29.4 | A | 433 | 4.5 | 0 13 87 | Cl 83%, Nb 17%; stretches Nb–Cl |
| 341.8 | 29.3 | A | 214 | 2.2 | 5 60 36 | Cl 81%, Nb 19%; stretches Nb–Cl |
| 355.5 | 28.1 | A | 187 | 2.0 | 8 44 47 | Cl 87%; stretches Nb–Cl |
| 357.9 | 27.9 | A | 211 | 2.2 | 5 92 3 | Cl 78%, Nb 22%; stretches Nb–Cl |
| 367.2 | 27.2 | A | 257 | 2.7 | 15 75 10 | Cl 73%, Nb 27%; stretches Nb–Cl |
| 368.8 | 27.1 | A | 857 | 9.0 | 77 12 11 | Cl 72%, Nb 28%; stretches Nb–Cl |
| 372.3 | 26.9 | A | 151 | 1.6 | 91 8 1 | Cl 72%, Nb 28%; stretches Nb–Cl |
| 378.1 | 26.4 | A | 38.6 | 0.4 | 30 22 47 | Cl 74%, Nb 26%; stretches Nb–Cl |
| 380.8 | 26.3 | A | 521 | 5.5 | 46 7 48 | Cl 74%, Nb 25%; stretches Nb–Cl |
| 382.7 | 26.1 | A | 730 | 7.6 | 25 0 75 | Cl 80%, Nb 20%; stretches Nb–Cl |
| 385.0 | 26.0 | A | 136 | 1.4 | 19 46 36 | Cl 83%, Nb 17%; stretches Nb–Cl |
| 389.5 | 25.7 | A | 71.8 | 0.8 | 62 12 25 | Cl 79%, Nb 21%; stretches Nb–Cl |
| 393.8 | 25.4 | A | 285 | 3.0 | 77 5 18 | Cl 70%, Nb 30%; stretches Nb–Cl |
| 400.5 | 25.0 | A | 152 | 1.6 | 24 72 4 | Cl 80%, Nb 20%; stretches Nb–Cl |
| 411.7 | 24.3 | A | 114 | 1.2 | 3 96 1 | Cl 75%, Nb 25%; stretches Nb–Cl |
| 419.4 | 23.8 | A | 1.94 | 0.0 | 4 94 2 | Cl 75%, Nb 25%; stretches Nb–Cl |
| 425.3 | 23.5 | A | 276 | 2.9 | 21 15 64 | Cl 68%, Nb 32%; stretches Nb–Cl |

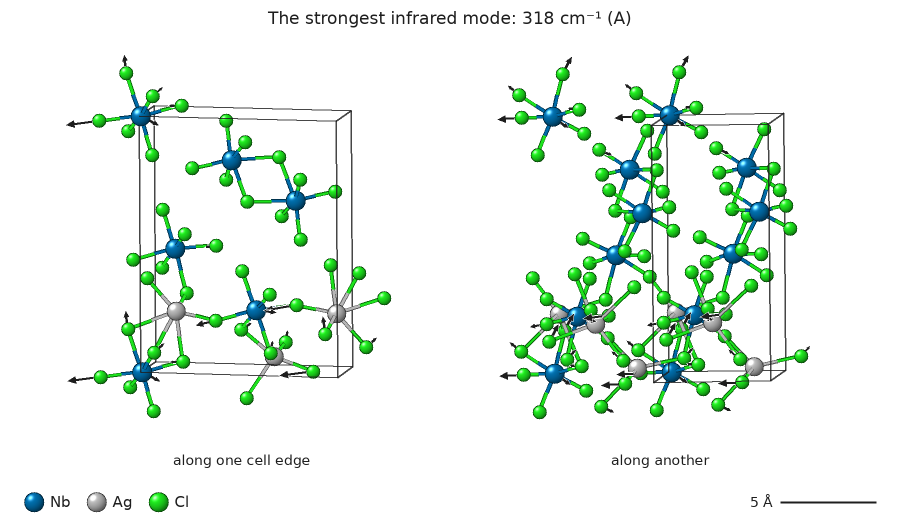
The strongest infrared mode of polymorph S2 of Nb5Ag3Cl28, at 318 cm⁻¹ (A). Its kinetic energy and motion: Cl 73%, Nb 27%; stretches Nb–Cl. The arrows give the atoms' displacements, much enlarged and seen along two edges of the cell. Those under 15% of the largest are left out.

## The spectrum

A line's oscillator tensor is S(αβ) = 4π(e²/4πε₀) p(α) p(β)/V, with e²/4πε₀ = 14.400 eV Å and V = 916.42 Å³, times 521.47² to put it in cm⁻². With ε∞, from the permittivity's run, in the last row:

| cm⁻¹ | S xx | yy | zz | yz | xz | xy |
| --- | --- | --- | --- | --- | --- | --- |
| 24.6 | 26 | 18 | 460 | 91 | 109 | 22 |
| 25.2 | 0 | 13 | 235 | 55 | 0 | 0 |
| 28.9 | 5 | 0 | 9 | -1 | 7 | 0 |
| 31.7 | 5 | 40 | 6 | 16 | 6 | 14 |
| 32.8 | 1 | 112 | 137 | 124 | 9 | 8 |
| 36.1 | 4 | 12 | 57 | 26 | -16 | -7 |
| 36.5 | 0 | 1 | 13 | 3 | 0 | 0 |
| 39.5 | 30 | 126 | 615 | 278 | 135 | 61 |
| 40.6 | 2 | 33 | 124 | 64 | 15 | 8 |
| 43.7 | 1 | 131 | 151 | 141 | 13 | 12 |
| 47.4 | 41 | 33 | 287 | 97 | -109 | -37 |
| 49.9 | 51 | 0 | 34 | 0 | 42 | 0 |
| 52.2 | 12 | 3 | 98 | 18 | -34 | -6 |
| 53.7 | 67 | 29 | 260 | 87 | 132 | 44 |
| 54.7 | 49 | 345 | 115 | 200 | -75 | -130 |
| 55.3 | 117 | 3 | 68 | -14 | 89 | -19 |
| 59.1 | 55 | 1 | 6 | 3 | 18 | 9 |
| 59.8 | 4 | 50 | 16 | 28 | 8 | 13 |
| 62.4 | 0 | 18 | 34 | 25 | -4 | -3 |
| 63.9 | 0 | 26 | 8 | 14 | -1 | -2 |
| 69.2 | 5 | 14 | 1 | 4 | -3 | -9 |
| 70.2 | 26 | 326 | 472 | 392 | -110 | -91 |
| 70.9 | 3 | 252 | 170 | 207 | 22 | 27 |
| 73.2 | 3 | 407 | 177 | 268 | 22 | 34 |
| 76.3 | 69 | 182 | 126 | 151 | 93 | 112 |
| 77.4 | 52 | 22 | 0 | -2 | -4 | 34 |
| 80.0 | 17 | 1 | 0 | 0 | 0 | 4 |
| 80.7 | 15 | 146 | 250 | 191 | -61 | -47 |
| 83.2 | 60 | 881 | 136 | 346 | 90 | 231 |
| 85.3 | 79 | 16 | 349 | 74 | -166 | -35 |
| 89.4 | 2 | 48 | 332 | -126 | 25 | -10 |
| 90.6 | 240 | 22 | 33 | -27 | 89 | -73 |
| 93.5 | 8 | 96 | 0 | -6 | -2 | 28 |
| 98.7 | 2 | 102 | 134 | -117 | 17 | -14 |
| 102.0 | 31 | 131 | 2 | 14 | 7 | 64 |
| 103.8 | 0 | 35 | 48 | -41 | 0 | 0 |
| 106.7 | 160 | 227 | 166 | -195 | -163 | 191 |
| 110.4 | 387 | 1140 | 880 | -1002 | -584 | 665 |
| 113.3 | 196 | 621 | 214 | -364 | 204 | -349 |
| 115.3 | 39 | 87 | 81 | -84 | 56 | -58 |
| 118.6 | 536 | 336 | 144 | -220 | 278 | -425 |
| 122.0 | 393 | 203 | 23 | -68 | -95 | 282 |
| 124.1 | 949 | 4 | 19 | -8 | -136 | 59 |
| 125.0 | 514 | 1 | 62 | -6 | -179 | 17 |
| 130.4 | 1501 | 167 | 10 | -41 | -124 | 500 |
| 131.9 | 1251 | 270 | 121 | 181 | 390 | 581 |
| 133.8 | 915 | 356 | 63 | 150 | 240 | 571 |
| 136.7 | 337 | 106 | 0 | -6 | -11 | 189 |
| 143.4 | 362 | 1 | 2005 | -33 | -852 | 14 |
| 149.2 | 50 | 6476 | 3506 | -4765 | 418 | -568 |
| 153.1 | 493 | 284 | 842 | 489 | -644 | -374 |
| 155.1 | 60 | 6682 | 812 | 2329 | 221 | 634 |
| 158.7 | 1585 | 487 | 1424 | 833 | -1502 | -878 |
| 159.4 | 808 | 55 | 3013 | 407 | 1561 | 211 |
| 160.9 | 136 | 223 | 1483 | 575 | -449 | -174 |
| 162.6 | 129 | 313 | 996 | -558 | 359 | -201 |
| 164.5 | 368 | 456 | 95 | 208 | 187 | 409 |
| 166.1 | 12 | 0 | 571 | -12 | 84 | -2 |
| 167.6 | 40 | 61 | 38 | 48 | 39 | 49 |
| 168.5 | 3 | 218 | 2 | 19 | 2 | 25 |
| 170.2 | 343 | 364 | 0 | -1 | -1 | 353 |
| 172.7 | 1422 | 142 | 34 | 70 | 221 | 449 |
| 176.2 | 5913 | 236 | 35 | -91 | -455 | 1181 |
| 179.1 | 13 | 761 | 1628 | 1113 | 145 | 99 |
| 184.0 | 1629 | 685 | 242 | 407 | 628 | 1056 |
| 189.6 | 2276 | 452 | 593 | 517 | 1161 | 1014 |
| 191.5 | 3408 | 761 | 639 | -697 | -1476 | 1610 |
| 193.4 | 485 | 1272 | 1702 | -1472 | -908 | 785 |
| 194.0 | 0 | 248 | 30 | -86 | 2 | -5 |
| 196.9 | 640 | 14 | 128 | -42 | 287 | -93 |
| 199.6 | 2125 | 3389 | 82 | -526 | 416 | -2683 |
| 206.4 | 53 | 1594 | 692 | -1050 | 192 | -291 |
| 210.7 | 569 | 4 | 1 | 2 | 21 | 48 |
| 213.0 | 2306 | 738 | 1935 | 1195 | -2112 | -1304 |
| 214.8 | 1150 | 1 | 317 | -13 | 603 | -26 |
| 220.7 | 83 | 3126 | 1241 | -1970 | 321 | -509 |
| 227.3 | 350 | 1314 | 209 | -524 | 270 | -678 |
| 239.6 | 477 | 7460 | 9517 | -8426 | -2130 | 1886 |
| 243.2 | 10980 | 35 | 84 | -54 | -960 | 621 |
| 247.1 | 4293 | 372 | 1 | 23 | 78 | 1264 |
| 255.9 | 8357 | 117 | 202 | 154 | 1299 | 990 |
| 261.4 | 237 | 2263 | 4231 | -3094 | -1001 | 732 |
| 265.5 | 12 | 1131 | 5045 | -2389 | -241 | 114 |
| 270.6 | 1713 | 438 | 38 | 129 | -256 | -866 |
| 284.6 | 973 | 1679 | 7811 | 3621 | 2757 | 1278 |
| 318.2 | 10068 | 57737 | 3806 | -14823 | 6190 | -24110 |
| 326.7 | 2932 | 4725 | 7382 | 5906 | -4652 | -3722 |
| 333.0 | 3964 | 6555 | 2609 | 4135 | 3216 | 5098 |
| 340.0 | 82 | 3015 | 20758 | 7911 | -1308 | -499 |
| 341.8 | 586 | 7012 | 4183 | 5416 | 1565 | 2027 |
| 355.5 | 854 | 4582 | 4869 | -4723 | -2039 | 1978 |
| 357.9 | 606 | 10694 | 301 | 1793 | -427 | -2545 |
| 367.2 | 2173 | 10580 | 1420 | -3877 | -1757 | 4795 |
| 368.8 | 36283 | 5712 | 5212 | -5456 | -13752 | 14396 |
| 372.3 | 7593 | 665 | 47 | -177 | -596 | 2248 |
| 378.1 | 649 | 476 | 1003 | -691 | -807 | 556 |
| 380.8 | 13137 | 1896 | 13677 | 5092 | 13404 | 4991 |
| 382.7 | 9911 | 20 | 30257 | 772 | 17317 | 442 |
| 385.0 | 1398 | 3435 | 2661 | 3023 | 1929 | 2192 |
| 389.5 | 2467 | 484 | 1005 | 697 | -1575 | -1093 |
| 393.8 | 12089 | 790 | 2813 | 1490 | -5831 | -3090 |
| 400.5 | 1998 | 6054 | 310 | -1371 | 787 | -3478 |
| 411.7 | 192 | 6048 | 49 | 546 | -97 | -1076 |
| 419.4 | 4 | 101 | 2 | -15 | -3 | 19 |
| 425.3 | 3235 | 2220 | 9738 | 4650 | -5613 | -2680 |
| ε∞ | 4.085 | 4.260 | 4.137 | 0.026 | 0.006 | 0.033 |

Each line is a damped oscillator, which adds S/(ω₀² − ω² − iγω) to ε∞. A harmonic calculation gives no γ, so for drawing and tabulating the curves it is set to 3 cm⁻¹ plus 2% of ω₀, which is a setting and not a result. The peaks' heights rest on that, and their areas don't. With the complex index N = √ε, the reflectivity at normal incidence is |(N − 1)/(N + 1)|² and the absorption coefficient is 4πω Im N, with ω in cm⁻¹. Where a line is strong enough for its longitudinal frequency to lie well above it compared with the damping, the real part of the permittivity along its polarisation is negative over much of the range between the two, so light of that polarisation is strongly reflected there (a reststrahlen band), with a peak reflectivity that depends on the assumed damping. The permittivity has off-diagonal entries, which mix the polarisations, so these curves from its diagonal are approximate.

| cm⁻¹ | ε xx (real, imaginary) | ε yy (real, imaginary) | ε zz (real, imaginary) | Reflectivity along x, y, z (%) | Mean absorption (cm⁻¹) |
| --- | --- | --- | --- | --- | --- |
| 5 | 6.89, 0.01 | 7.87, 0.01 | 9.02, 0.05 | 20.1 22.5 25.0 | 0.241 |
| 10 | 6.91, 0.01 | 7.92, 0.03 | 9.25, 0.13 | 20.1 22.6 25.5 | 1.15 |
| 15 | 6.95, 0.02 | 8.00, 0.05 | 9.77, 0.30 | 20.2 22.8 26.6 | 3.77 |
| 20 | 7.03, 0.06 | 8.16, 0.10 | 11.15, 1.06 | 20.4 23.2 29.2 | 15.8 |
| 25 | 6.91, 0.32 | 8.22, 0.47 | 7.79, 7.84 | 20.2 23.4 32.5 | 149 |
| 30 | 6.93, 0.13 | 8.63, 0.61 | 7.14, 1.54 | 20.2 24.3 21.4 | 52.0 |
| 35 | 7.04, 0.12 | 7.81, 0.78 | 8.17, 1.93 | 20.5 22.5 24.0 | 73.0 |
| 40 | 7.04, 0.28 | 7.84, 1.33 | 6.36, 5.21 | 20.5 22.9 26.1 | 210 |
| 45 | 7.25, 0.24 | 7.38, 0.90 | 5.96, 2.10 | 21.0 21.6 19.3 | 120 |
| 50 | 7.23, 0.59 | 8.00, 0.56 | 6.03, 1.71 | 21.1 22.9 18.9 | 116 |
| 55 | 6.79, 1.10 | 7.51, 1.83 | 5.20, 2.17 | 20.2 22.5 17.5 | 233 |
| 60 | 6.53, 0.41 | 7.59, 0.69 | 5.92, 0.69 | 19.2 22.0 17.6 | 87.6 |
| 65 | 6.84, 0.16 | 8.27, 0.69 | 6.80, 0.67 | 20.0 23.5 20.0 | 76.1 |
| 70 | 7.06, 0.25 | 8.67, 2.49 | 6.99, 2.44 | 20.6 25.5 22.1 | 270 |
| 75 | 7.27, 0.37 | 6.97, 1.89 | 5.93, 1.29 | 21.1 21.4 18.1 | 216 |
| 80 | 7.19, 0.40 | 7.69, 1.69 | 6.51, 1.31 | 20.9 22.8 19.7 | 212 |
| 85 | 7.26, 0.52 | 5.86, 1.80 | 6.14, 1.61 | 21.1 18.6 19.0 | 280 |
| 90 | 7.34, 0.72 | 6.72, 0.71 | 5.71, 1.23 | 21.4 19.8 17.5 | 198 |
| 95 | 7.28, 0.33 | 7.24, 0.60 | 6.20, 0.49 | 21.1 21.1 18.3 | 107 |
| 100 | 7.75, 0.33 | 7.78, 0.77 | 6.58, 0.58 | 22.2 22.4 19.4 | 130 |
| 105 | 8.22, 0.63 | 8.32, 1.16 | 7.16, 0.82 | 23.4 23.8 21.0 | 204 |
| 110 | 8.34, 1.27 | 8.13, 2.81 | 6.95, 1.98 | 23.9 24.8 21.4 | 496 |
| 115 | 8.43, 1.27 | 6.52, 1.83 | 6.10, 1.05 | 24.1 20.2 18.4 | 378 |
| 120 | 8.77, 2.17 | 6.93, 1.20 | 6.52, 0.64 | 25.4 20.6 19.3 | 359 |
| 125 | 7.80, 3.37 | 7.51, 0.77 | 7.04, 0.53 | 24.9 21.8 20.6 | 435 |
| 130 | 7.80, 4.40 | 8.39, 1.16 | 7.66, 0.61 | 26.5 24.0 22.1 | 583 |
| 135 | 4.75, 3.04 | 8.39, 1.36 | 8.27, 0.84 | 18.6 24.1 23.6 | 592 |
| 140 | 5.64, 1.26 | 9.64, 1.34 | 9.57, 1.79 | 17.3 26.6 26.7 | 450 |
| 145 | 6.41, 1.04 | 11.96, 3.33 | 8.76, 3.74 | 19.2 31.5 27.0 | 789 |
| 150 | 7.43, 1.09 | 8.27, 9.05 | 7.12, 5.48 | 21.8 34.8 27.5 | 1618 |
| 155 | 8.04, 1.92 | 4.44, 9.34 | 6.96, 4.73 | 23.7 35.2 25.9 | 1886 |
| 160 | 6.90, 3.14 | 2.09, 3.78 | 4.29, 7.15 | 22.9 19.6 30.0 | 2052 |
| 165 | 7.26, 2.00 | 3.44, 2.14 | 2.24, 3.24 | 22.1 13.2 16.8 | 1273 |
| 170 | 8.76, 2.88 | 4.40, 1.59 | 3.49, 1.40 | 26.1 14.3 11.1 | 870 |
| 175 | 7.78, 6.14 | 5.23, 1.32 | 4.85, 1.27 | 29.4 16.2 15.0 | 1176 |
| 180 | 4.77, 3.68 | 5.58, 1.55 | 4.64, 1.92 | 20.4 17.5 15.6 | 1172 |
| 185 | 5.90, 3.51 | 6.00, 1.56 | 5.07, 1.28 | 21.8 18.6 15.7 | 1001 |
| 190 | 5.66, 5.23 | 6.64, 2.20 | 5.57, 2.00 | 25.5 21.0 18.1 | 1472 |
| 195 | 3.61, 3.53 | 6.01, 2.67 | 4.39, 1.90 | 18.5 20.3 14.9 | 1491 |
| 200 | 3.61, 2.89 | 5.22, 3.35 | 4.91, 0.96 | 16.2 20.2 14.8 | 1366 |
| 205 | 4.37, 1.56 | 5.03, 2.22 | 5.64, 1.10 | 14.1 17.2 17.1 | 929 |
| 210 | 5.45, 2.17 | 5.17, 1.59 | 5.95, 1.46 | 18.2 16.5 18.4 | 968 |
| 215 | 4.18, 2.55 | 5.82, 1.56 | 5.30, 1.78 | 16.1 18.1 17.1 | 1171 |
| 220 | 4.60, 1.19 | 6.00, 2.58 | 5.52, 1.49 | 14.2 20.1 17.3 | 1019 |
| 225 | 5.59, 1.00 | 5.40, 1.94 | 5.77, 1.07 | 16.9 17.6 17.5 | 795 |
| 230 | 6.45, 1.13 | 5.73, 1.58 | 6.64, 1.17 | 19.4 17.9 19.9 | 748 |
| 235 | 7.80, 1.81 | 6.88, 2.20 | 7.78, 2.48 | 23.1 21.5 23.8 | 1157 |
| 240 | 8.99, 4.72 | 5.00, 4.38 | 5.11, 5.39 | 28.6 22.6 25.5 | 2762 |
| 245 | 4.44, 7.20 | 3.95, 1.88 | 3.62, 2.17 | 30.1 13.7 13.7 | 2490 |
| 250 | 3.06, 4.35 | 4.80, 1.05 | 4.88, 1.23 | 21.4 14.6 15.1 | 1651 |
| 255 | 3.23, 5.08 | 5.65, 0.97 | 6.01, 1.48 | 24.0 17.1 18.6 | 1800 |
| 260 | 1.31, 2.84 | 6.08, 1.61 | 6.47, 3.06 | 16.2 18.9 22.0 | 2029 |
| 265 | 2.44, 1.45 | 5.54, 1.58 | 4.50, 3.79 | 8.3 17.4 20.3 | 1788 |
| 270 | 3.07, 1.43 | 5.74, 1.04 | 3.81, 1.91 | 10.0 17.4 13.4 | 1233 |
| 275 | 3.26, 0.89 | 6.30, 0.78 | 4.90, 1.30 | 9.2 18.7 15.2 | 795 |
| 280 | 3.89, 0.70 | 6.99, 0.90 | 5.90, 1.99 | 11.1 20.6 18.9 | 880 |
| 285 | 4.14, 0.80 | 7.21, 1.29 | 4.47, 3.52 | 12.1 21.4 19.5 | 1451 |
| 290 | 4.43, 0.54 | 7.66, 1.01 | 3.66, 1.60 | 12.9 22.3 12.1 | 873 |
| 295 | 4.91, 0.47 | 8.64, 1.10 | 4.49, 0.85 | 14.4 24.5 13.4 | 608 |
| 300 | 5.41, 0.52 | 9.89, 1.52 | 5.21, 0.68 | 16.0 27.1 15.5 | 629 |
| 305 | 5.99, 0.70 | 11.66, 2.52 | 5.90, 0.72 | 17.8 30.6 17.6 | 838 |
| 310 | 6.73, 1.20 | 14.29, 5.21 | 6.66, 0.97 | 20.1 35.7 19.8 | 1423 |
| 315 | 7.25, 2.78 | 15.46, 13.85 | 7.43, 1.77 | 23.0 43.8 22.3 | 3243 |
| 320 | 5.02, 3.69 | 0.59, 17.98 | 7.32, 2.66 | 20.8 51.4 23.0 | 5648 |
| 325 | 4.87, 2.58 | -1.58, 8.62 | 7.57, 3.70 | 17.7 44.1 25.0 | 4757 |
| 330 | 4.90, 2.39 | 0.16, 5.92 | 6.88, 4.03 | 17.3 33.0 24.4 | 4093 |
| 335 | 4.64, 2.04 | 0.87, 5.05 | 7.53, 5.19 | 15.9 27.7 27.4 | 3955 |
| 340 | 5.24, 1.41 | 1.49, 5.00 | 4.82, 8.36 | 16.4 25.9 32.9 | 4593 |
| 345 | 6.05, 1.27 | 1.07, 3.77 | 1.53, 4.86 | 18.4 21.8 25.2 | 4027 |
| 350 | 7.12, 1.49 | 2.73, 3.24 | 2.97, 2.87 | 21.3 16.8 15.3 | 2795 |
| 355 | 8.33, 2.29 | 3.43, 5.01 | 3.84, 3.01 | 24.7 23.7 16.9 | 3366 |
| 360 | 9.80, 3.80 | 1.60, 5.24 | 4.30, 2.53 | 28.7 26.5 16.3 | 3886 |
| 365 | 10.93, 8.24 | 1.71, 5.25 | 5.55, 3.00 | 35.4 26.3 20.0 | 4848 |
| 370 | 4.53, 12.52 | -0.50, 4.90 | 5.82, 4.02 | 41.1 33.2 22.8 | 7029 |
| 375 | 1.34, 8.52 | -0.32, 2.78 | 7.07, 5.39 | 36.6 26.1 27.3 | 6459 |
| 380 | 1.32, 8.47 | 0.54, 2.32 | 5.77, 10.51 | 36.6 16.6 37.1 | 7368 |
| 385 | -1.21, 6.90 | 0.68, 2.19 | -1.94, 9.75 | 40.3 14.9 46.5 | 8646 |
| 390 | -0.85, 5.23 | 0.97, 1.69 | -2.67, 4.78 | 35.7 9.9 46.4 | 7306 |
| 395 | -1.74, 4.62 | 1.53, 1.69 | -1.70, 2.78 | 40.2 8.6 41.4 | 6641 |
| 400 | -1.76, 2.70 | 1.47, 2.16 | -0.72, 1.62 | 42.3 11.7 31.4 | 5781 |
| 405 | -1.01, 1.53 | 1.21, 1.75 | 0.18, 1.07 | 37.6 9.5 13.5 | 4315 |
| 410 | -0.18, 0.99 | 1.32, 1.88 | 0.93, 0.87 | 22.0 10.2 4.0 | 3243 |
| 415 | 0.45, 0.78 | 0.82, 1.47 | 1.59, 0.93 | 7.2 9.1 4.1 | 2591 |
| 420 | 0.95, 0.81 | 1.10, 0.96 | 2.09, 1.43 | 3.5 4.1 7.5 | 2255 |
| 425 | 1.00, 1.01 | 1.25, 0.88 | 1.47, 2.26 | 4.7 3.5 12.3 | 2872 |
| 430 | 0.94, 0.67 | 1.30, 0.56 | 0.64, 1.41 | 2.6 1.8 9.8 | 2236 |
| 435 | 1.21, 0.40 | 1.56, 0.34 | 0.94, 0.70 | 1.0 1.6 2.8 | 1193 |
| 440 | 1.47, 0.28 | 1.79, 0.24 | 1.31, 0.42 | 1.2 2.3 1.2 | 711 |
| 445 | 1.68, 0.21 | 1.98, 0.19 | 1.59, 0.29 | 1.8 2.9 1.6 | 492 |
| 450 | 1.86, 0.17 | 2.13, 0.15 | 1.81, 0.22 | 2.5 3.6 2.3 | 373 |
| 455 | 2.01, 0.15 | 2.27, 0.13 | 1.99, 0.18 | 3.0 4.1 3.0 | 299 |
| 460 | 2.14, 0.13 | 2.38, 0.11 | 2.14, 0.15 | 3.6 4.6 3.6 | 249 |
| 465 | 2.25, 0.11 | 2.48, 0.10 | 2.27, 0.13 | 4.0 5.0 4.1 | 213 |
| 470 | 2.35, 0.10 | 2.57, 0.09 | 2.38, 0.11 | 4.5 5.4 4.6 | 185 |
| 475 | 2.44, 0.09 | 2.65, 0.08 | 2.47, 0.10 | 4.8 5.7 5.0 | 163 |
| 480 | 2.52, 0.08 | 2.72, 0.07 | 2.56, 0.08 | 5.2 6.0 5.3 | 146 |
| 485 | 2.60, 0.07 | 2.79, 0.06 | 2.64, 0.08 | 5.5 6.3 5.7 | 131 |
| 490 | 2.66, 0.06 | 2.85, 0.06 | 2.71, 0.07 | 5.8 6.6 6.0 | 119 |
| 495 | 2.72, 0.06 | 2.91, 0.05 | 2.77, 0.06 | 6.0 6.8 6.2 | 109 |
| 500 | 2.78, 0.05 | 2.96, 0.05 | 2.83, 0.06 | 6.3 7.0 6.5 | 100 |

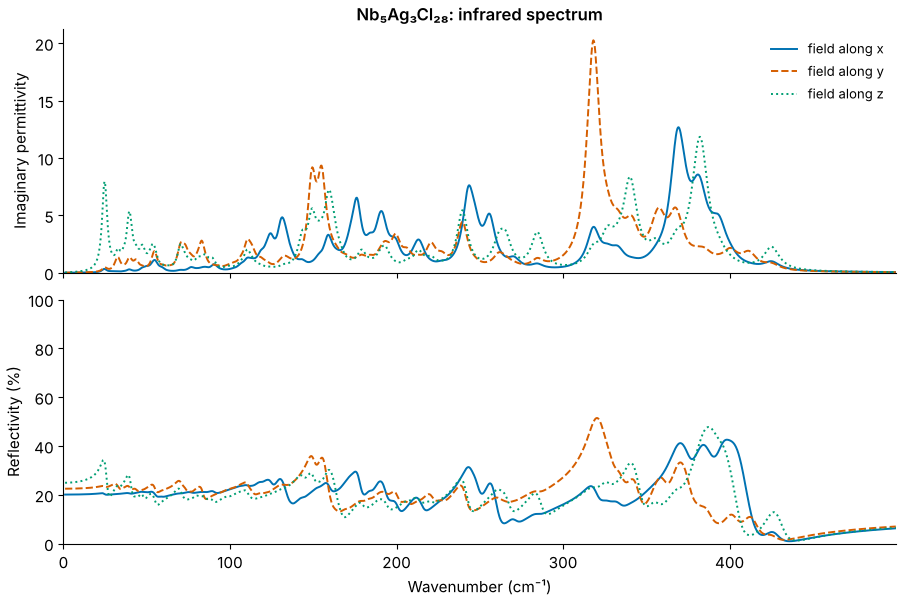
The imaginary permittivity (top) and the reflectivity at normal incidence (bottom) of polymorph S2 of Nb5Ag3Cl28, for light polarised along each Cartesian axis. Each line has an assumed width of 3 cm⁻¹ plus 2% of its frequency.

Without damping, the widest bands of negative permittivity are 401–411 cm⁻¹ along x; 318–325 cm⁻¹ along y; 383–393 cm⁻¹ along z. The widest bands were found on a grid that stops at some weak modes' narrow breaks and steps over others; with no break under 0.5 cm⁻¹ ending one, the widest is 369–377 cm⁻¹ along y and 394–405 cm⁻¹ along z; only bands with an end that moves by over 3% are named, and only for this ordering.

## Error bars

The whole strength is 9555 ± 70 km/mol per formula unit. Worked out again, it changes by 69.3 with the Born charges raised by the program's estimate of their error.

The error bars are numerical, and rounded up. They leave out the functional's own error, which is usually the larger, and all effects of temperature.

## Limits

Widths are assumed. Overtones, combinations, free carriers and the shifts that a powder's grains cause are left out.
